# Adsorption of small molecules: Zn3Ga8Co, polymorph F2

Zn3Ga8Co is treated as an alloy, with no charges.

## Set-up

The slabs are cut from F2-183, the ordering of polymorph F2 that stands for the most weight at 300 K, 85%. Its indices are those of the surface energies.

The adsorption energy is E = E_both − E_slab − E_molecule, which is negative where the molecule binds. It bears on how the crystal takes to air, and on its use as a sensor or a catalyst.

The face is (001), on its best cut. It is the upper side of the (001) slab, whose other side differs and isn't searched. It is in a slab of 48 atoms whose surface cell is 6.41 by 10.85 Å at 87.5°, with one molecule in it. The sites are searched in PET-MAD, an open machine-learned potential trained on r²SCAN, with the D3 dispersion correction added. In each try the molecule is turned at random, lowered at a random place until it touches, and relaxed together with 16 of the slab's atoms. Those over 4 Å under the top are held. Water is also started split, as OH and H. A molecule counts as split if its own bonds have changed. After each try the molecule is taken away and the face relaxed again. If that lies over 0.05 eV under the clean face, the molecule has also set off a change of the face, and E_slab is the changed face's energy. A try doesn't count if it gains over 6 eV, if it only swaps an H with the slab, or if the molecule or a piece of it ends over 4.5 Å from the slab.

## The search

PET-MAD returned −158.6280 eV for the clean slab, and the following for the molecules alone.

| Molecule | Energy (eV) | Bonds (Å) |
| --- | --- | --- |
| H₂O | −15.3019 | O–H 0.96, O–H 0.96 |
| CO₂ | −24.7570 | C–O 1.16, C–O 1.16 |
| CO | −16.0395 | O–C 1.13 |
| NH₃ | −20.7768 | N–H 1.01, N–H 1.01, N–H 1.01 |

### H₂O

The contacts are the shortest distance from each of the molecule's elements to the slab, and name the molecule's atom first. The height is its mean above the face's outermost atom.

| Started | Ended | Energy (eV) | E_slab (eV) | Adsorption energy (eV) | Its bonds (Å) | Closest contacts (Å) | Height (Å) | Face's largest move (Å) | Counts |
| --- | --- | --- | --- | --- | --- | --- | --- | --- | --- |
| split | split | −174.6403 | −158.6280 | −0.710 | O–H 0.96 | H–Ga 1.72, O–Ga 1.97 | 0.86 | 1.14 | yes |
| split | split | −174.5902 | −158.6280 | −0.660 | O–H 0.96 | H–Ga 1.56, O–Ga 1.94 | 0.83 | 1.84 | yes |
| split | split | −174.5374 | −158.6280 | −0.608 | O–H 0.96 | H–Ga 1.56, O–Ga 1.98 | 0.94 | 0.85 | yes |
| whole | whole | −174.5358 | −158.6280 | −0.606 | O–H 0.97, O–H 0.98 | O–Zn 2.14, H–Zn 2.58 | 0.77 | 0.83 | yes |
| split | split | −174.5304 | −158.6280 | −0.600 | O–H 0.97 | H–Zn 1.72, O–Ga 1.96 | 0.30 | 0.86 | yes |
| whole | whole | −174.5110 | −158.6280 | −0.581 | O–H 0.97, O–H 0.98 | O–Zn 2.13, H–Zn 2.61 | 1.15 | 0.74 | yes |
| split | split | −174.5095 | −158.6280 | −0.580 | O–H 0.96 | H–Ga 1.55, O–Ga 1.97 | 0.58 | 0.94 | yes |
| whole | whole | −174.4378 | −158.6280 | −0.508 | O–H 0.97, O–H 0.97 | O–Zn 2.15, H–Zn 2.62 | 1.21 | 0.63 | yes |
| split | split | −174.4128 | −158.6280 | −0.483 | O–H 0.96 | H–Ga 1.56, O–Ga 1.89 | 0.50 | 1.49 | yes |
| split | split | −174.3484 | −158.6280 | −0.418 | O–H 0.96 | H–Zn 1.67, O–Ga 1.80 | 1.23 | 1.16 | yes |
| whole | whole | −174.3382 | −158.6280 | −0.408 | O–H 0.97, O–H 0.98 | O–Ga 2.28, H–Ga 2.66 | 1.16 | 0.33 | yes |
| split | split | −174.4047 | −158.7376 | −0.365 | O–H 0.96 | H–Ga 1.66, O–Ga 1.98 | 0.03 | 2.07 | yes |
| whole | whole | −174.2875 | −158.6280 | −0.358 | O–H 0.97, O–H 0.97 | O–Ga 2.40, H–Ga 2.72 | 2.30 | 0.75 | yes |
| whole | whole | −174.3911 | −158.7422 | −0.347 | O–H 0.97, O–H 0.98 | O–Ga 2.35, H–Ga 2.63 | 2.07 | 1.38 | yes |
| whole | whole | −174.3924 | −158.7446 | −0.346 | O–H 0.97, O–H 0.97 | O–Ga 2.37, H–Ga 2.64 | 2.06 | 1.38 | yes |
| whole | whole | −174.2717 | −158.6280 | −0.342 | O–H 0.96, O–H 0.98 | O–Ga 2.35, H–Ga 2.60 | 1.32 | 0.35 | yes |
| whole | whole | −174.3637 | −158.7240 | −0.338 | O–H 0.96, O–H 0.97 | O–Ga 2.40, H–Ga 2.69 | 2.18 | 1.41 | yes |
| whole | whole | −174.2597 | −158.6280 | −0.330 | O–H 0.96, O–H 0.96 | O–Ga 2.42, H–Ga 2.75 | 2.57 | 0.68 | yes |
| split | split | −174.2307 | −158.6280 | −0.301 | O–H 0.97 | H–Ga 1.64, O–Ga 1.91 | 0.79 | 1.58 | yes |
| whole | whole | −174.2263 | −158.6280 | −0.296 | O–H 0.96, O–H 0.97 | O–Ga 2.46, H–Ga 2.68 | 2.33 | 0.71 | yes |
| split | split | −174.2236 | −158.6280 | −0.294 | O–H 0.96 | H–Ga 1.75, O–Ga 2.01 | 0.76 | 1.33 | yes |
| split | split | −174.2082 | −158.6280 | −0.278 | O–H 0.96 | H–Zn 1.69, O–Ga 1.96 | −0.14 | 0.77 | yes |
| whole | whole | −174.3012 | −158.7457 | −0.254 | O–H 0.96, O–H 0.96 | O–Ga 2.46, H–Ga 2.86 | 2.63 | 1.25 | yes |
| whole | whole | −174.1688 | −158.6280 | −0.239 | O–H 0.96, O–H 0.96 | O–Ga 2.68, H–Ga 2.92 | 2.35 | 0.22 | yes |
| split | split | −174.1579 | −158.6280 | −0.228 | O–H 0.96 | H–Ga 1.54, O–Ga 1.81 | 1.43 | 1.00 | yes |
| whole | whole | −174.0877 | −158.6280 | −0.158 | O–H 0.96, O–H 0.96 | O–Ga 3.02, H–Ga 3.21 | 2.73 | 0.12 | yes |
| split | split | −174.1609 | −158.8057 | −0.053 | O–H 0.96 | H–Ga 1.55, O–Ga 1.81 | 1.08 | 1.41 | yes |
| split | split | −173.8772 | −158.6280 | 0.053 | O–H 0.96 | H–Ga 1.70, O–Ga 1.81 | 0.88 | 0.84 | yes |

### CO₂

| Started | Ended | Energy (eV) | E_slab (eV) | Adsorption energy (eV) | Its bonds (Å) | Closest contacts (Å) | Height (Å) | Face's largest move (Å) | Counts |
| --- | --- | --- | --- | --- | --- | --- | --- | --- | --- |
| whole | whole | −183.8180 | −158.6280 | −0.433 | C–O 1.16, C–O 1.16 | O–Zn 3.34, C–Ga 3.82 | 1.72 | 0.22 | yes |
| whole | whole | −183.8177 | −158.6280 | −0.433 | C–O 1.16, C–O 1.16 | O–Zn 3.24, C–Zn 3.77 | 1.63 | 0.30 | yes |
| whole | whole | −183.7773 | −158.6280 | −0.392 | C–O 1.16, C–O 1.16 | O–Zn 3.42, C–Ga 3.76 | 1.98 | 0.16 | yes |
| whole | whole | −183.7682 | −158.6280 | −0.383 | C–O 1.16, C–O 1.16 | O–Ga 3.51, C–Ga 3.70 | 1.96 | 0.23 | yes |
| whole | whole | −183.7415 | −158.6280 | −0.356 | C–O 1.16, C–O 1.16 | C–Ga 3.42, O–Ga 3.60 | 1.85 | 0.18 | yes |
| whole | whole | −183.7303 | −158.6280 | −0.345 | C–O 1.16, C–O 1.16 | O–Ga 3.52, C–Ga 3.55 | 2.11 | 0.23 | yes |
| whole | whole | −183.7268 | −158.6280 | −0.342 | C–O 1.16, C–O 1.16 | O–Ga 3.51, C–Ga 3.55 | 2.98 | 0.25 | yes |
| whole | whole | −183.7159 | −158.6280 | −0.331 | C–O 1.16, C–O 1.16 | O–Ga 3.40, C–Ga 3.65 | 2.91 | 0.10 | yes |
| whole | whole | −183.7051 | −158.6280 | −0.320 | C–O 1.16, C–O 1.16 | O–Ga 3.46, C–Ga 3.55 | 2.83 | 0.74 | yes |
| whole | whole | −183.6922 | −158.6280 | −0.307 | C–O 1.16, C–O 1.16 | C–Ga 3.52, O–Ga 3.56 | 3.22 | 0.24 | yes |
| whole | whole | −183.6773 | −158.6280 | −0.292 | C–O 1.16, C–O 1.16 | O–Ga 3.45, C–Ga 3.63 | 3.33 | 0.15 | yes |
| whole | whole | −183.6771 | −158.6280 | −0.292 | C–O 1.16, C–O 1.16 | C–Ga 3.42, O–Ga 3.59 | 2.56 | 0.16 | yes |
| whole | whole | −183.6620 | −158.6280 | −0.277 | C–O 1.16, C–O 1.16 | C–Ga 3.42, O–Ga 3.59 | 3.39 | 0.24 | yes |
| whole | whole | −183.6575 | −158.6280 | −0.272 | C–O 1.16, C–O 1.16 | O–Ga 3.54, C–Ga 3.71 | 3.30 | 0.13 | yes |

### CO

| Started | Ended | Energy (eV) | E_slab (eV) | Adsorption energy (eV) | Its bonds (Å) | Closest contacts (Å) | Height (Å) | Face's largest move (Å) | Counts |
| --- | --- | --- | --- | --- | --- | --- | --- | --- | --- |
| whole | whole | −175.1361 | −158.6280 | −0.469 | O–C 1.13 | C–Zn 2.06, O–Zn 3.17 | 1.43 | 0.70 | yes |
| whole | whole | −174.8673 | −158.6280 | −0.200 | O–C 1.13 | C–Zn 3.45, O–Zn 3.57 | 1.52 | 0.13 | yes |
| whole | whole | −174.8522 | −158.6280 | −0.185 | O–C 1.13 | C–Ga 2.99, O–Ga 3.67 | 1.90 | 0.13 | yes |
| whole | whole | −174.8406 | −158.6280 | −0.173 | O–C 1.13 | C–Ga 3.29, O–Zn 3.83 | 2.05 | 0.20 | yes |
| whole | whole | −174.8232 | −158.6280 | −0.156 | O–C 1.13 | C–Ga 3.11, O–Ga 3.71 | 3.05 | 0.24 | yes |
| whole | whole | −174.8219 | −158.6280 | −0.154 | O–C 1.13 | C–Ga 3.26, O–Ga 3.67 | 2.02 | 0.14 | yes |
| whole | whole | −174.8172 | −158.6280 | −0.150 | O–C 1.13 | C–Ga 3.34, O–Ga 3.76 | 2.94 | 0.16 | yes |
| whole | whole | −174.8131 | −158.6280 | −0.146 | O–C 1.13 | C–Ga 3.42, O–Ga 3.73 | 2.83 | 0.14 | yes |
| whole | whole | −174.8033 | −158.6280 | −0.136 | O–C 1.13 | C–Ga 3.36, O–Ga 3.78 | 2.79 | 0.15 | yes |
| whole | whole | −174.8006 | −158.6280 | −0.133 | O–C 1.13 | C–Ga 3.04, O–Ga 3.58 | 3.27 | 0.16 | yes |
| whole | whole | −174.8006 | −158.6280 | −0.133 | O–C 1.13 | C–Ga 3.29, O–Ga 3.69 | 3.16 | 0.10 | yes |
| whole | whole | −174.7886 | −158.6280 | −0.121 | O–C 1.13 | C–Ga 3.53, O–Ga 3.54 | 3.12 | 0.14 | yes |
| whole | whole | −174.7788 | −158.6280 | −0.111 | O–C 1.13 | C–Ga 3.43, O–Ga 3.65 | 2.73 | 0.12 | yes |
| whole | whole | −174.7664 | −158.6280 | −0.099 | O–C 1.13 | C–Ga 3.36, O–Ga 3.60 | 2.96 | 0.14 | yes |

### NH₃

| Started | Ended | Energy (eV) | E_slab (eV) | Adsorption energy (eV) | Its bonds (Å) | Closest contacts (Å) | Height (Å) | Face's largest move (Å) | Counts |
| --- | --- | --- | --- | --- | --- | --- | --- | --- | --- |
| whole | whole | −180.3194 | −158.6280 | −0.915 | N–H 1.01, N–H 1.02, N–H 1.02 | N–Zn 2.09, H–Zn 2.60 | 1.25 | 0.60 | yes |
| whole | whole | −180.3142 | −158.6280 | −0.909 | N–H 1.02, N–H 1.02, N–H 1.02 | N–Zn 2.10, H–Zn 2.61 | 1.12 | 0.93 | yes |
| whole | whole | −180.3137 | −158.6280 | −0.909 | N–H 1.01, N–H 1.02, N–H 1.02 | N–Zn 2.10, H–Zn 2.62 | 1.11 | 0.94 | yes |
| whole | whole | −180.1354 | −158.6280 | −0.731 | N–H 1.01, N–H 1.02, N–H 1.02 | N–Ga 2.14, H–Ga 2.64 | 1.41 | 0.48 | yes |
| whole | whole | −180.1026 | −158.7264 | −0.599 | N–H 1.01, N–H 1.01, N–H 1.02 | N–Ga 2.16, H–Ga 2.59 | 2.19 | 1.48 | yes |
| whole | whole | −179.9941 | −158.6280 | −0.589 | N–H 1.01, N–H 1.02, N–H 1.02 | N–Ga 2.20, H–Ga 2.66 | 1.57 | 0.87 | yes |
| whole | whole | −179.9807 | −158.6280 | −0.576 | N–H 1.01, N–H 1.01, N–H 1.01 | N–Ga 2.20, H–Ga 2.65 | 2.30 | 0.73 | yes |
| whole | whole | −179.9744 | −158.6280 | −0.570 | N–H 1.01, N–H 1.01, N–H 1.02 | N–Ga 2.21, H–Ga 2.62 | 2.30 | 0.75 | yes |
| whole | whole | −179.6042 | −158.6280 | −0.199 | N–H 1.01, N–H 1.01, N–H 1.01 | H–Ga 3.04, N–Ga 3.68 | 2.68 | 0.15 | yes |
| whole | whole | −179.5950 | −158.6280 | −0.190 | N–H 1.01, N–H 1.01, N–H 1.01 | H–Ga 3.09, N–Ga 3.66 | 2.78 | 0.15 | yes |
| whole | whole | −179.5917 | −158.6280 | −0.187 | N–H 1.01, N–H 1.01, N–H 1.02 | H–Zn 3.27, N–Ga 3.30 | 1.91 | 0.21 | yes |
| whole | whole | −179.5593 | −158.6280 | −0.155 | N–H 1.01, N–H 1.01, N–H 1.01 | H–Ga 3.12, N–Ga 3.69 | 3.01 | 0.07 | yes |
| whole | whole | −179.5535 | −158.6280 | −0.149 | N–H 1.01, N–H 1.01, N–H 1.01 | H–Ga 2.92, N–Ga 3.74 | 3.52 | 0.17 | yes |
| whole | whole | −179.5388 | −158.6280 | −0.134 | N–H 1.01, N–H 1.01, N–H 1.01 | H–Ga 3.01, N–Ga 3.77 | 3.20 | 0.11 | yes |

For the most strongly bound try, NH₃, E = −180.3194 − (−158.6280) − (−20.7768) = −0.915 eV. The whole search took 5 minutes on a machine with 60 CPU cores.

## The check in DFT

These lowest tries are run as they are in r²SCAN+rVV10, with a dipole correction, a 600 eV cutoff and a 6×4×1 mesh. Forces remain, since DFT relaxes nothing here and the held atoms never moved. For the clean slab VASP printed:

```
       N       E                     dE             d eps       ncg     rms          rms(c)
DAV:   1    -0.503323749879E+03   -0.50332E+03   -0.13149E+01 14565   0.562E+01    0.112E+01
DAV:   2    -0.540867822837E+03   -0.37544E+02   -0.42977E+01 12525   0.193E+02    0.646E+01
DAV:   3    -0.502385482061E+03    0.38482E+02   -0.33315E+01 15570   0.119E+02    0.140E+01
DAV:   4    -0.501936204682E+03    0.44928E+00   -0.67339E+00 18585   0.346E+01    0.698E+00
DAV:   5    -0.502221798427E+03   -0.28559E+00   -0.25040E+00 15480   0.748E+00    0.845E+00
DAV:   6    -0.502174343336E+03    0.47455E-01   -0.92043E-01 15660   0.117E+01    0.967E+00
DAV:   7    -0.502390895799E+03   -0.21655E+00   -0.12782E+00 14490   0.258E+01    0.115E+01
DAV:   8    -0.502204209248E+03    0.18669E+00   -0.80247E-01 13605   0.166E+01    0.119E+01
DAV:   9    -0.502241903414E+03   -0.37694E-01   -0.53160E-01 14985   0.163E+01    0.130E+01
DAV:  10    -0.502318151297E+03   -0.76248E-01   -0.35562E-01 17745   0.954E+00    0.147E+01
DAV:  11    -0.502229542803E+03    0.88608E-01   -0.24190E-01 15915   0.872E+00    0.155E+01
DAV:  12    -0.502253310895E+03   -0.23768E-01   -0.13690E-01 18900   0.161E+00    0.166E+01
DAV:  13    -0.502238166446E+03    0.15144E-01   -0.59560E-02 19755   0.176E+00    0.175E+01
DAV:  14    -0.502237568855E+03    0.59759E-03   -0.35245E-02 17835   0.204E+00    0.183E+01
DAV:  15    -0.502227026046E+03    0.10543E-01   -0.29597E-02 16545   0.178E+00    0.191E+01
DAV:  16    -0.502222754924E+03    0.42711E-02   -0.16157E-02 16860   0.105E+00    0.195E+01
DAV:  17    -0.502223390884E+03   -0.63596E-03   -0.93864E-03 17925   0.591E-01    0.197E+01
DAV:  18    -0.502236208977E+03   -0.12818E-01   -0.90230E-03 15030   0.135E+00    0.202E+01
DAV:  19    -0.502234717117E+03    0.14919E-02   -0.52570E-03 19635   0.313E-01    0.203E+01
DAV:  20    -0.502239289193E+03   -0.45721E-02   -0.17970E-03 15900   0.327E-01    0.203E+01
DAV:  21    -0.502230380770E+03    0.89084E-02   -0.16691E-03 15435   0.486E-01    0.205E+01
DAV:  22    -0.502218522324E+03    0.11858E-01   -0.15415E-03 14475   0.529E-01    0.206E+01
DAV:  23    -0.502214116601E+03    0.44057E-02   -0.12316E-03 16230   0.274E-01    0.206E+01
DAV:  24    -0.502218073826E+03   -0.39572E-02   -0.44390E-04 12285   0.250E-01    0.206E+01
DAV:  25    -0.502218217654E+03   -0.14383E-03   -0.13737E-04  7755   0.124E-01    0.206E+01
DAV:  26    -0.502205391719E+03    0.12826E-01   -0.12891E-03 13260   0.762E-01    0.206E+01
DAV:  27    -0.502183186071E+03    0.22206E-01   -0.44549E-03 13230   0.141E+00    0.206E+01
DAV:  28    -0.502185092343E+03   -0.19063E-02   -0.29122E-03 17625   0.272E-01    0.206E+01
DAV:  29    -0.502184096356E+03    0.99599E-03   -0.97444E-05  7440   0.965E-02    0.206E+01
DAV:  30    -0.502176484085E+03    0.76123E-02   -0.79191E-04 12705   0.655E-01    0.206E+01
DAV:  31    -0.502177296338E+03   -0.81225E-03   -0.25146E-04 10020   0.994E-02    0.206E+01
DAV:  32    -0.502176204945E+03    0.10914E-02   -0.15675E-04  8355   0.258E-01    0.207E+01
DAV:  33    -0.502179741006E+03   -0.35361E-02   -0.70807E-05  6855   0.212E-01    0.206E+01
DAV:  34    -0.502181779002E+03   -0.20380E-02   -0.29359E-03 15360   0.689E-01    0.203E+01
DAV:  35    -0.502164122846E+03    0.17656E-01   -0.21368E-02 13785   0.255E+00    0.197E+01
DAV:  36    -0.502166263691E+03   -0.21408E-02   -0.13510E-02 18345   0.601E-01    0.198E+01
DAV:  37    -0.502166604361E+03   -0.34067E-03   -0.30011E-03 16260   0.491E-01    0.199E+01
DAV:  38    -0.502167227491E+03   -0.62313E-03   -0.20566E-03 16995   0.217E-01    0.200E+01
DAV:  39    -0.502166903509E+03    0.32398E-03   -0.80016E-04 12060   0.123E-01    0.201E+01
DAV:  40    -0.502164947585E+03    0.19559E-02   -0.19358E-03 14610   0.763E-01    0.200E+01
DAV:  41    -0.502165756683E+03   -0.80910E-03   -0.10433E-03 14505   0.150E-01    0.200E+01
DAV:  42    -0.502164339514E+03    0.14172E-02   -0.43334E-04 11550   0.203E-01    0.201E+01
DAV:  43    -0.502164704113E+03   -0.36460E-03   -0.14248E-03 13650   0.819E-01    0.199E+01
DAV:  44    -0.502166326594E+03   -0.16225E-02   -0.19381E-03 14505   0.694E-01    0.198E+01
DAV:  45    -0.502163756980E+03    0.25696E-02   -0.15023E-03 13770   0.531E-01    0.198E+01
DAV:  46    -0.502164611410E+03   -0.85443E-03   -0.28333E-03 15015   0.897E-01    0.197E+01
DAV:  47    -0.502351633027E+03   -0.18702E+00   -0.17095E+00 13365   0.294E+01    0.154E+01
DAV:  48    -0.502465409011E+03   -0.11378E+00   -0.77406E-01 17340   0.526E+00    0.160E+01
DAV:  49    -0.502471101569E+03   -0.56926E-02   -0.14803E-01 20100   0.178E+00    0.163E+01
DAV:  50    -0.502487128726E+03   -0.16027E-01   -0.37954E-02 18630   0.122E+00    0.166E+01
DAV:  51    -0.502488266702E+03   -0.11380E-02   -0.21224E-02 19770   0.573E-01    0.169E+01
DAV:  52    -0.502480893413E+03    0.73733E-02   -0.41634E-02 13845   0.257E+00    0.165E+01
DAV:  53    -0.502496432083E+03   -0.15539E-01   -0.15762E-02 14745   0.178E+00    0.168E+01
DAV:  54    -0.502501181913E+03   -0.47498E-02   -0.13965E-02 14085   0.962E-01    0.173E+01
DAV:  55    -0.502499671059E+03    0.15109E-02   -0.73364E-03 16995   0.365E-01    0.174E+01
DAV:  56    -0.502502126597E+03   -0.24555E-02   -0.35946E-03 13545   0.319E-01    0.176E+01
DAV:  57    -0.502458534413E+03    0.43592E-01   -0.30259E-01 13290   0.791E+00    0.168E+01
DAV:  58    -0.502515036573E+03   -0.56502E-01   -0.97348E-02 13950   0.495E+00    0.170E+01
DAV:  59    -0.502558338509E+03   -0.43302E-01   -0.33804E-02 14325   0.189E+00    0.173E+01
DAV:  60    -0.502544618849E+03    0.13720E-01   -0.14418E-02 14580   0.120E+00    0.174E+01
DAV:  61    -0.502477850007E+03    0.66769E-01   -0.20410E-02 13200   0.235E+00    0.175E+01
DAV:  62    -0.503527155477E+03   -0.10493E+01   -0.18459E+00 13200   0.268E+01    0.171E+01
DAV:  63    -0.503354549114E+03    0.17261E+00   -0.42750E-01 16845   0.634E+00    0.170E+01
DAV:  64    -0.503275449551E+03    0.79100E-01   -0.14463E-01 16560   0.298E+00    0.172E+01
DAV:  65    -0.503253917347E+03    0.21532E-01   -0.38201E-02 17775   0.132E+00    0.174E+01
DAV:  66    -0.503248212752E+03    0.57046E-02   -0.82820E-03 15570   0.840E-01    0.175E+01
DAV:  67    -0.503526226611E+03   -0.27801E+00   -0.16580E-01 12825   0.722E+00    0.191E+01
DAV:  68    -0.503540634763E+03   -0.14408E-01   -0.77222E-02 15660   0.237E+00    0.189E+01
DAV:  69    -0.503567335333E+03   -0.26701E-01   -0.28265E-02 17295   0.108E+00    0.187E+01
DAV:  70    -0.503548341057E+03    0.18994E-01   -0.11557E-02 18645   0.590E-01    0.185E+01
DAV:  71    -0.503853739167E+03   -0.30540E+00   -0.72597E-02 13890   0.407E+00    0.183E+01
DAV:  72    -0.502794559031E+03    0.10592E+01   -0.15851E+01 15480   0.415E+01    0.362E+01
DAV:  73    -0.502925228043E+03   -0.13067E+00   -0.30210E+00 17850   0.915E+00    0.360E+01
DAV:  74    -0.502944845099E+03   -0.19617E-01   -0.60269E-01 19605   0.368E+00    0.355E+01
DAV:  75    -0.503041932429E+03   -0.97087E-01   -0.15939E-01 17490   0.298E+00    0.335E+01
DAV:  76    -0.502935538988E+03    0.10639E+00   -0.24119E-01 14460   0.533E+00    0.308E+01
DAV:  77    -0.502939332545E+03   -0.37936E-02   -0.24961E-01 14985   0.518E+00    0.283E+01
DAV:  78    -0.502675185868E+03    0.26415E+00   -0.23114E-01 14580   0.535E+00    0.273E+01
DAV:  79    -0.502642957393E+03    0.32228E-01   -0.27215E-01 16020   0.501E+00    0.257E+01
DAV:  80    -0.502538917453E+03    0.10404E+00   -0.46282E-01 14250   0.730E+00    0.215E+01
DAV:  81    -0.502338344117E+03    0.20057E+00   -0.56402E-01 15495   0.859E+00    0.176E+01
DAV:  82    -0.501995199716E+03    0.34314E+00   -0.22288E+00 13110   0.229E+01    0.116E+01
DAV:  83    -0.502181447055E+03   -0.18625E+00   -0.16521E+00 14745   0.156E+01    0.135E+01
DAV:  84    -0.502286385873E+03   -0.10494E+00   -0.92680E-01 16140   0.618E+00    0.151E+01
DAV:  85    -0.502307564745E+03   -0.21179E-01   -0.26685E-01 18915   0.302E+00    0.157E+01
DAV:  86    -0.502326297265E+03   -0.18733E-01   -0.91272E-02 18600   0.222E+00    0.162E+01
DAV:  87    -0.502245178006E+03    0.81119E-01   -0.73167E-02 13680   0.504E+00    0.172E+01
DAV:  88    -0.502252080165E+03   -0.69022E-02   -0.49390E-02 16140   0.136E+00    0.177E+01
DAV:  89    -0.502279070301E+03   -0.26990E-01   -0.33010E-02 14400   0.284E+00    0.180E+01
DAV:  90    -0.502274154216E+03    0.49161E-02   -0.16947E-02 17685   0.105E+00    0.182E+01
DAV:  91    -0.502274658595E+03   -0.50438E-03   -0.10891E-02 16860   0.838E-01    0.185E+01
DAV:  92    -0.502324900423E+03   -0.50242E-01   -0.59069E-01 13800   0.146E+01    0.124E+01
DAV:  93    -0.502276727225E+03    0.48173E-01   -0.31441E-01 13320   0.913E+00    0.119E+01
DAV:  94    -0.502208609258E+03    0.68118E-01   -0.25242E-01 13575   0.979E+00    0.108E+01
DAV:  95    -0.502212586892E+03   -0.39776E-02   -0.17873E-01 14130   0.880E+00    0.950E+00
DAV:  96    -0.502215158082E+03   -0.25712E-02   -0.16749E-01 15810   0.345E+00    0.935E+00
DAV:  97    -0.502219062682E+03   -0.39046E-02   -0.94396E-02 14925   0.380E+00    0.735E+00
DAV:  98    -0.502224437218E+03   -0.53745E-02   -0.60292E-02 15960   0.328E+00    0.738E+00
DAV:  99    -0.502225759252E+03   -0.13220E-02   -0.43576E-02 17850   0.160E+00    0.777E+00
DAV: 100    -0.502227502135E+03   -0.17429E-02   -0.19003E-02 15720   0.202E+00    0.880E+00
DAV: 101    -0.502230567034E+03   -0.30649E-02   -0.14656E-02 16230   0.885E-01    0.911E+00
DAV: 102    -0.502212540306E+03    0.18027E-01   -0.43344E-02 13440   0.382E+00    0.114E+01
DAV: 103    -0.502215928930E+03   -0.33886E-02   -0.18772E-02 16980   0.102E+00    0.114E+01
DAV: 104    -0.502216813400E+03   -0.88447E-03   -0.63774E-03 15360   0.590E-01    0.114E+01
DAV: 105    -0.502214820274E+03    0.19931E-02   -0.45719E-03 14040   0.841E-01    0.112E+01
DAV: 106    -0.502211867233E+03    0.29530E-02   -0.50756E-03 13470   0.100E+00    0.111E+01
DAV: 107    -0.502208587339E+03    0.32799E-02   -0.93735E-02 12570   0.853E+00    0.102E+01
DAV: 108    -0.502207329307E+03    0.12580E-02   -0.43147E-02 15255   0.334E+00    0.878E+00
DAV: 109    -0.502201255296E+03    0.60740E-02   -0.28453E-02 14400   0.310E+00    0.687E+00
DAV: 110    -0.502201270778E+03   -0.15481E-04   -0.22713E-02 14775   0.254E+00    0.521E+00
DAV: 111    -0.502205826382E+03   -0.45556E-02   -0.18164E-02 15630   0.159E+00    0.438E+00
DAV: 112    -0.502203319296E+03    0.25071E-02   -0.98045E-03 14430   0.152E+00    0.368E+00
DAV: 113    -0.502203020094E+03    0.29920E-03   -0.56956E-03 14280   0.848E-01    0.374E+00
DAV: 114    -0.502203306808E+03   -0.28671E-03   -0.41314E-03 19425   0.367E-01    0.377E+00
DAV: 115    -0.502203209858E+03    0.96950E-04   -0.34406E-03 14595   0.790E-01    0.312E+00
DAV: 116    -0.502203607671E+03   -0.39781E-03   -0.23014E-03 15660   0.312E-01    0.324E+00
DAV: 117    -0.502202080923E+03    0.15267E-02   -0.14722E-02 13590   0.350E+00    0.239E+00
DAV: 118    -0.502203178391E+03   -0.10975E-02   -0.59799E-03 14085   0.139E+00    0.281E+00
DAV: 119    -0.502198733495E+03    0.44449E-02   -0.11795E-02 12660   0.217E+00    0.361E+00
DAV: 120    -0.502199603253E+03   -0.86976E-03   -0.11649E-02 14610   0.125E+00    0.456E+00
DAV: 121    -0.502199995778E+03   -0.39252E-03   -0.44720E-03 14715   0.538E-01    0.469E+00
DAV: 122    -0.502199143256E+03    0.85252E-03   -0.40905E-03 11970   0.186E+00    0.377E+00
DAV: 123    -0.502199993278E+03   -0.85002E-03   -0.20206E-03 15060   0.698E-01    0.443E+00
DAV: 124    -0.502200166559E+03   -0.17328E-03   -0.11561E-03 14640   0.401E-01    0.467E+00
DAV: 125    -0.502200898994E+03   -0.73244E-03   -0.16523E-03 13620   0.969E-01    0.436E+00
DAV: 126    -0.502201375531E+03   -0.47654E-03   -0.14478E-03 13725   0.262E-01    0.433E+00
DAV: 127    -0.502201317290E+03    0.58241E-04   -0.89648E-04 11670   0.806E-01    0.422E+00
DAV: 128    -0.502201377576E+03   -0.60286E-04   -0.99484E-04 14580   0.243E-01    0.417E+00
DAV: 129    -0.502201811429E+03   -0.43385E-03   -0.10278E-03 11190   0.524E-01    0.431E+00
DAV: 130    -0.502201618645E+03    0.19278E-03   -0.21178E-04  9720   0.199E-01    0.419E+00
DAV: 131    -0.502200201136E+03    0.14175E-02   -0.21534E-03 13260   0.958E-01    0.311E+00
DAV: 132    -0.502195761501E+03    0.44396E-02   -0.76449E-03 13440   0.113E+00    0.371E-01
DAV: 133    -0.502195683269E+03    0.78232E-04   -0.30777E-03 13560   0.106E+00    0.290E-01
DAV: 134    -0.502195978389E+03   -0.29512E-03   -0.94144E-04 14220   0.529E-01    0.326E-01
DAV: 135    -0.502195947857E+03    0.30532E-04   -0.74578E-04 12555   0.362E-01    0.295E-01
DAV: 136    -0.502196060481E+03   -0.11262E-03   -0.23211E-04  9075   0.188E-01    0.331E-01
DAV: 137    -0.502196160203E+03   -0.99722E-04   -0.10877E-04  7800   0.203E-01    0.320E-01
DAV: 138    -0.502196214196E+03   -0.53993E-04   -0.75846E-05  7125   0.164E-01    0.288E-01
DAV: 139    -0.502196215933E+03   -0.17369E-05   -0.66504E-05  6570   0.160E-01
   1 F= -.50219622E+03 E0= -.50214903E+03  d E =-.943733E-01

  FREE ENERGIE OF THE ION-ELECTRON SYSTEM (eV)
  ---------------------------------------------------
  free  energy   TOTEN  =      -502.19621593 eV

  energy  without entropy=     -502.10184262  energy(sigma->0) =     -502.14902928

 dipolmoment           0.000000      0.000000      0.076876 electrons x Angstroem
```

With CO₂:

```
       N       E                     dE             d eps       ncg     rms          rms(c)
DAV:   1     0.100471078657E+05    0.10047E+05   -0.31610E+05 12090   0.315E+03
DAV:   2     0.250366066842E+04   -0.75434E+04   -0.71918E+04 13095   0.997E+02
DAV:   3    -0.136895784228E+03   -0.26406E+04   -0.25380E+04 16470   0.589E+02
DAV:   4    -0.612134146301E+03   -0.47524E+03   -0.45237E+03 21000   0.307E+02
DAV:   5    -0.670519715070E+03   -0.58386E+02   -0.57114E+02 21000   0.120E+02
DAV:   6    -0.676326841920E+03   -0.58071E+01   -0.57292E+01 21000   0.380E+01    0.690E+01
DAV:   7    -0.528782754361E+03    0.14754E+03   -0.10379E+02 17640   0.981E+01    0.143E+01
DAV:   8    -0.529092797819E+03   -0.31004E+00   -0.13608E+01 18060   0.214E+01    0.126E+01
DAV:   9    -0.528000059861E+03    0.10927E+01   -0.43226E+00 19155   0.200E+01    0.115E+01
DAV:  10    -0.527507192417E+03    0.49287E+00   -0.34109E+00 19215   0.158E+01    0.988E+00
DAV:  11    -0.527512432372E+03   -0.52400E-02   -0.11271E+00 17715   0.102E+01    0.990E+00
DAV:  12    -0.527569225102E+03   -0.56793E-01   -0.61894E-01 20865   0.332E+00    0.109E+01
DAV:  13    -0.527506643552E+03    0.62582E-01   -0.13884E+00 20100   0.100E+01    0.108E+01
DAV:  14    -0.527635461117E+03   -0.12882E+00   -0.70456E-01 18120   0.680E+00    0.127E+01
DAV:  15    -0.527709267402E+03   -0.73806E-01   -0.15610E+00 14955   0.269E+01    0.529E+00
DAV:  16    -0.527926229102E+03   -0.21696E+00   -0.24115E+00 16335   0.189E+01    0.123E+01
DAV:  17    -0.527582361703E+03    0.34387E+00   -0.17614E+00 16035   0.225E+01    0.314E+00
DAV:  18    -0.527575864954E+03    0.64967E-02   -0.62825E-01 15915   0.931E+00    0.257E+00
DAV:  19    -0.527603531770E+03   -0.27667E-01   -0.36656E-01 19005   0.447E+00    0.486E+00
DAV:  20    -0.527632533277E+03   -0.29002E-01   -0.23287E-01 20490   0.257E+00    0.687E+00
DAV:  21    -0.527624954522E+03    0.75788E-02   -0.23310E-01 15045   0.709E+00    0.452E+00
DAV:  22    -0.527635144245E+03   -0.10190E-01   -0.15676E-01 17385   0.229E+00    0.553E+00
DAV:  23    -0.527644100952E+03   -0.89567E-02   -0.84483E-02 20880   0.123E+00    0.671E+00
DAV:  24    -0.527641124712E+03    0.29762E-02   -0.39454E-02 17235   0.195E+00    0.768E+00
DAV:  25    -0.527638765051E+03    0.23597E-02   -0.33689E-02 20205   0.120E+00    0.850E+00
DAV:  26    -0.527653738069E+03   -0.14973E-01   -0.42563E-02 15270   0.302E+00    0.656E+00
DAV:  27    -0.527631401811E+03    0.22336E-01   -0.57941E-02 13740   0.555E+00    0.692E+00
DAV:  28    -0.527628010080E+03    0.33917E-02   -0.33528E-02 16440   0.185E+00    0.723E+00
DAV:  29    -0.527627638413E+03    0.37167E-03   -0.13234E-02 20070   0.895E-01    0.720E+00
DAV:  30    -0.527627319833E+03    0.31858E-03   -0.69065E-03 20265   0.552E-01    0.743E+00
DAV:  31    -0.527627684080E+03   -0.36425E-03   -0.38268E-03 18255   0.327E-01    0.767E+00
DAV:  32    -0.527627439041E+03    0.24504E-03   -0.20224E-03 13920   0.392E-01    0.769E+00
DAV:  33    -0.527626949860E+03    0.48918E-03   -0.15670E-03 13920   0.426E-01    0.800E+00
DAV:  34    -0.527628165450E+03   -0.12156E-02   -0.12544E-03 15150   0.347E-01    0.859E+00
DAV:  35    -0.527624528103E+03    0.36373E-02   -0.12579E-03 14595   0.630E-01    0.729E+00
DAV:  36    -0.527616286986E+03    0.82411E-02   -0.99472E-03 14745   0.195E+00    0.322E+00
DAV:  37    -0.527614246956E+03    0.20400E-02   -0.59336E-03 17250   0.498E-01    0.219E+00
DAV:  38    -0.527614129751E+03    0.11721E-03   -0.22141E-03 17340   0.301E-01    0.210E+00
DAV:  39    -0.527613979291E+03    0.15046E-03   -0.71103E-04 12540   0.269E-01    0.197E+00
DAV:  40    -0.527613553607E+03    0.42568E-03   -0.82464E-04 12600   0.440E-01    0.152E+00
DAV:  41    -0.527612065239E+03    0.14884E-02   -0.10697E-03 14730   0.456E-01    0.156E+00
DAV:  42    -0.527609683350E+03    0.23819E-02   -0.53242E-03 15495   0.122E+00    0.157E+00
DAV:  43    -0.527608840932E+03    0.84242E-03   -0.49252E-03 15630   0.104E+00    0.549E-01
DAV:  44    -0.527609653172E+03   -0.81224E-03   -0.56063E-03 15840   0.640E-01    0.576E-01
DAV:  45    -0.527610042807E+03   -0.38963E-03   -0.20302E-03 17745   0.463E-01    0.531E-01
DAV:  46    -0.527610466446E+03   -0.42364E-03   -0.57808E-04 13755   0.280E-01    0.483E-01
DAV:  47    -0.527611105127E+03   -0.63868E-03   -0.42151E-04 12210   0.433E-01    0.373E-01
DAV:  48    -0.527614692097E+03   -0.35870E-02   -0.44121E-03 14865   0.124E+00    0.725E-01
DAV:  49    -0.527615250618E+03   -0.55852E-03   -0.23255E-03 18285   0.428E-01    0.262E-01
DAV:  50    -0.527614691820E+03    0.55880E-03   -0.67779E-04 10635   0.334E-01    0.346E-01
DAV:  51    -0.527614425803E+03    0.26602E-03   -0.28854E-04  9960   0.172E-01    0.535E-01
DAV:  52    -0.527615038161E+03   -0.61236E-03   -0.22173E-04  8685   0.281E-01    0.316E-01
DAV:  53    -0.527615040514E+03   -0.23535E-05   -0.53058E-05  6720   0.804E-02
   1 F= -.52761504E+03 E0= -.52756708E+03  d E =-.959163E-01

  FREE ENERGIE OF THE ION-ELECTRON SYSTEM (eV)
  ---------------------------------------------------
  free  energy   TOTEN  =      -527.61504051 eV

  energy  without entropy=     -527.51912421  energy(sigma->0) =     -527.56708236

 dipolmoment           0.000000      0.000000      0.070928 electrons x Angstroem

 POSITION                                       TOTAL-FORCE (eV/Angst)
 -----------------------------------------------------------------------------------
      3.41183      3.77723     18.96302         0.057187     -0.184728     -0.042122
      3.01324      4.76235     18.49224        -0.034648      0.079638      0.029620
      3.81019      2.78726     19.42089        -0.032155      0.065155      0.046620
      3.61755      5.53195      8.21575         0.005924     -0.072547      0.017396
      0.13505      0.10960      8.20408        -0.036242     -0.032428     -0.124051
      4.99163      2.81232     11.59670         0.123470     -0.119636      0.602044
      2.14611      8.21442     11.62360         0.169590      0.105644     -0.161016
      6.46871      2.44509      7.43621        -0.027176     -0.003736     -0.051475
      3.50001      7.86561      7.45169        -0.028591      0.004267     -0.052330
      1.44469      6.41128      7.38242        -0.042084      0.048914     -0.081873
      0.74918      1.91629     12.36096         0.030749     -0.000336     -0.036811
      5.28020      5.10115     12.51018         0.077776      0.050956      0.049299
      6.41596      9.14750     12.63264        -0.082679      0.042083     -0.297217
      5.36069      3.03680     14.09086         0.052945     -0.006134      0.013790
      2.09297      8.45828     14.07171        -0.005133      0.072490      0.001433
      3.72520     10.31150     14.65682         0.062625      0.084054     -0.014680
      2.78325      4.49651     15.17041        -0.054181     -0.028853      0.031743
      6.52507     10.79369     14.85486         0.002005     -0.029238      0.014881
      3.85539      1.65993     15.77984        -0.028564     -0.062113      0.023982
      2.80119     10.27228      7.21469        -0.045478      0.003559     -0.006631
      3.61062      3.36789      7.20093         0.138286     -0.044791      0.043992
      5.76045      4.84760      7.30066        -0.120307     -0.030785     -0.057890
      0.64568      8.78897      7.13102         0.105994      0.029987      0.132980
      4.44286      0.90517      7.14609        -0.057300      0.069245     -0.040415
      1.62276      4.22832      8.72242         0.074853      0.115177     -0.092195
      2.06992      1.51378      8.72630        -0.000828     -0.109850     -0.156731
      5.07210      9.62172      8.76020         0.049878      0.045989     -0.096401
      5.55018      6.95187      8.75095        -0.153277     -0.101635     -0.142790
      2.77429      6.80834      9.92815         0.144467     -0.034717      0.070295
      4.43710      4.21286      9.88954        -0.034791      0.023965      0.095378
      5.73911      1.38742      9.94528         0.057658      0.037451      0.042863
      1.46465      9.58473      9.88381         0.013817      0.000465      0.094895
      3.03571      1.58353     10.97895        -0.106024      0.053278     -0.177959
      0.69862      4.08757     11.03100        -0.245850     -0.081864     -0.050718
      6.49539      7.07456     11.04422        -0.032994      0.035462     -0.160081
      4.23747      9.49701     11.07879        -0.085553     -0.035740     -0.240436
      4.24106      7.34521     12.51736         0.057322      0.038754      0.268860
      2.29756     10.52664     12.52499         0.052776     -0.079532     -0.013258
      2.93109      3.69886     12.56976         0.010070     -0.047189      0.001261
      4.79179      0.61320     12.69151        -0.077255      0.138364      0.068472
      1.81121      6.03257     12.70621         0.024320     -0.101754      0.184770
      1.59220      2.30797     14.71807        -0.004728      0.005161      0.035200
      1.04286      6.49413     15.26655         0.018380      0.099713      0.132132
      5.42432      8.29529     14.83376         0.082216     -0.045348     -0.019972
      0.94430      8.90261     16.78476        -0.011242      0.009467     -0.094596
      3.31704      7.66350     16.42092         0.023241     -0.008500     -0.051245
      4.88069      5.76789     15.09550        -0.010344     -0.003236     -0.037670
      6.05450      1.97090     16.87098         0.001105     -0.011535      0.100348
      1.66873      0.38665     16.69836         0.054828      0.033915      0.052588
      0.34671      4.25028     16.17664        -0.106744     -0.051979      0.036790
      4.79155      9.83960     17.23528        -0.027315      0.035052      0.108933
 -----------------------------------------------------------------------------------
    total drift:                               -0.025463      0.156994     -0.095405
```

For CO₂ alone:

```
  FREE ENERGIE OF THE ION-ELECTRON SYSTEM (eV)
  ---------------------------------------------------
  free  energy   TOTEN  =       -25.19075556 eV

  energy  without entropy=      -25.19075556  energy(sigma->0) =      -25.19075556
```

So E = −527.5671 − (−502.1490) − (−25.1908) = −0.227 eV, against PET-MAD's −0.433. The largest force on the molecule's atoms is 0.20 eV/Å.

## Result

| Molecule | PET-MAD (eV) | DFT at that geometry, where checked (eV) | Closest contacts (Å) |
| --- | --- | --- | --- |
| NH₃ | −0.91 |  | N–Zn 2.09, H–Zn 2.60 |
| H₂O, split | −0.71 |  | H–Ga 1.72, O–Ga 1.97 |
| H₂O | −0.61 |  | O–Zn 2.14, H–Zn 2.58 |
| CO | −0.47 |  | C–Zn 2.06, O–Zn 3.17 |
| CO₂ | −0.43 | −0.23 | O–Zn 3.34, C–Ga 3.82 |

DFT differs from PET-MAD by +0.21 eV. The largest in size, 0.21 eV, is taken as PET-MAD's error bar for the molecules that were checked.

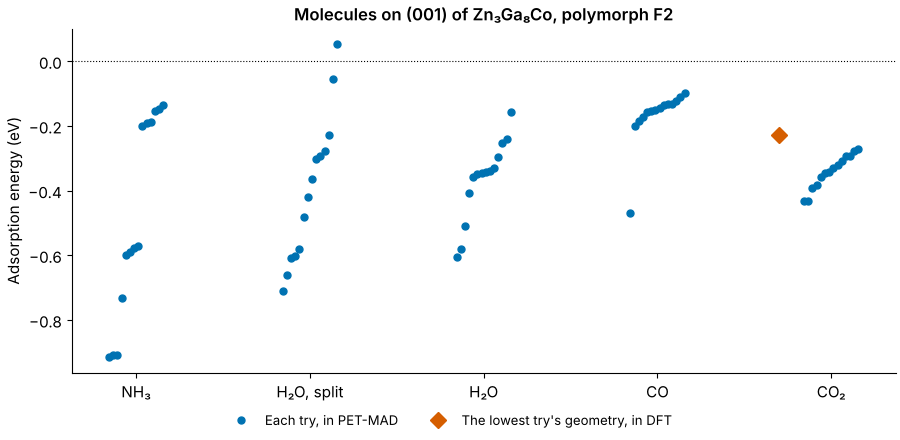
The adsorption energy at the end of each try that counts. Below zero the molecule is bound.

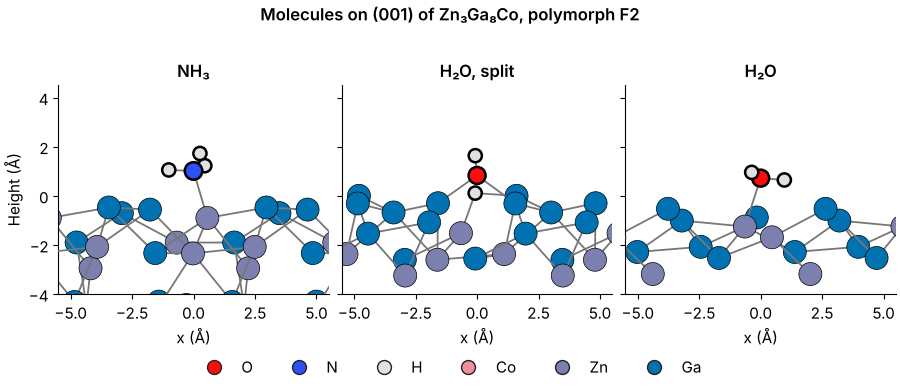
The geometries of the most strongly bound molecules in PET-MAD, seen along y, with a slice of the slab 7.2 Å deep. The molecule's atoms have heavy outlines and are drawn in front, and heights are from the face's outermost atom, which can lie outside the slice.

## Limits

These are static energies at 0 K for one molecule in each cell, with no zero-point energy or entropy. No barrier to splitting was calculated, and a search from random starts can miss the lowest site. Molecules with a spin, such as O₂, were left out, as PET-MAD has none. CO₂ was only started straight, and its lowest try stayed nearly so. Bent and bonded to the face, it might bind far more strongly. Under H₂O, split, an atom of the face moves 1.1 Å.
